# Growing a film: the amorphous limit and substrates: YbUCr2Se6, polymorph F2

The nominal charges in YbUCr2Se6 are Yb +3, U +3, Cr +3 and Se -2.

Five copies of S1, of 120 atoms each, were melted in the learned potential at 3200 K, which is superheated and no melting point, and held there for 4 ps. Each liquid was relaxed as it stood, and also cooled from 2400 to 640 K at 110 K/ps and then relaxed.

To melt it, the crystal was expanded and heated in steps. The slowest element's mean square displacement in each step, as the median of the five, and then in each held liquid over its second half:
```
1200 K  0.52 Å²
1600 K  0.72 Å²
2000 K  1.38 Å²
2500 K  2.41 Å²
3200 K  5.39 Å²
in the liquids: 7.3 7.2 9.4 12.5 7.7 Å²
```

Energies in meV/atom at 0 K. Strongest Bragg peak (S1 has 0.79; above 0.5 not counted as a glass). Share of the nominal anions bonded to another one.
```
melt  quench   E - E(S1)  V/V(S1)  Bragg peak  paired anions
   1  at once     +161.4     1.15        0.12           0.07
   2  at once     +212.2     1.16        0.15           0.21
   3  at once     +188.0     1.18        0.15           0.06
   4  at once     +205.2     1.16        0.13           0.06
   5  at once     +161.2     1.18        0.13           0.06
   1  cooled      +149.2     1.19        0.17           0.00
   2  cooled      +150.0     1.22        0.16           0.06
   3  cooled      +149.0     1.22        0.18           0.00
   4  cooled      +152.4     1.21        0.14           0.03
   5  cooled      +137.7     1.14        0.17           0.08
at once: 5 glasses, lowest +161.2, mean +185.6, standard deviation 23.9
cooled: 5 glasses, lowest +137.7, mean +147.7, standard deviation 5.7
```

The samples are small and were cooled in picoseconds, so a real amorphous film would lie lower, and the limit is an upper bound. The standard deviation is between melts, and leaves out the error of the potential. Only lattices were compared, with nothing calculated of the interface or of reactions at it. Matches in large cells often arise by chance. The glasses have more bonds between anions than the crystal, so they aren't quite the same compound in another arrangement.

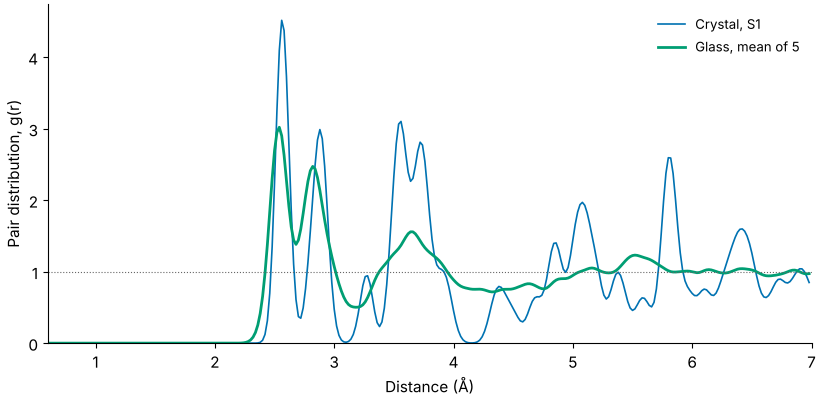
The pair distribution of all atoms in S1 and in the cooled glasses, broadened by 0.05 Å.

Each close polymorph's matches follow. Planes are indexed in the conventional cell on the first line, and a positive strain stretches the film.

```
F2: Cmcm, a b c 3.829 11.983 9.321, angles 90.0 90.0 90.0, from DFT, at this ordering's positions with shared sites taken as one
substrate  face        film plane  cells, film:substrate  area (Å²)  film's strains (%)
SrTiO3     (0 0 1)     (0 0 1)                       2:3       45.6  +1.78 -2.44
NaCl       (0 0 1)     (0 0 1)                       2:3       46.2  +2.51 -1.73
CaF2       (0 0 1)     (0 1 1)                       1:4       58.6  +0.84 -0.04
Si         (0 0 1)     (0 1 1)                       1:4       59.1  +1.25 +0.36
GaP        (0 0 1)     (0 1 1)                       1:4       59.2  +1.34 +0.44
LiF        (0 0 1)     (1 1 1)                       1:8       63.3  +0.79 -0.29
substrates that match: 11 of 29, the first 6 shown
```

```
F1: Pnma, a b c 7.195 9.413 6.416, angles 90.0 90.0 90.0, from DFT, at this ordering's positions with shared sites taken as one
substrate  face        film plane  cells, film:substrate  area (Å²)  film's strains (%)
CdTe       (1 1 0)     (1 0 0)                       1:2       60.2  +1.68 -1.99
TiO2       (1 1 0)     (1 1 0)                       1:4       76.5  +1.02 -0.36
MgF2       (1 1 0)     (1 1 0)                       1:4       78.8  +2.30 +1.29
InP        (1 1 1)     (0 1 0)                       2:6       90.0  +0.21 -2.68
MgO        (0 0 1)     (1 0 1)                      1:10       87.6  -0.55 -2.89
Pt         (1 1 1)     (0 1 0)                      2:14       93.6  +2.16 -0.79
substrates that match: 8 of 29, the first 6 shown
```

```
F3: P2_1/m, a b c 10.872 3.873 11.128, angles 90.0 108.6 90.0, from DFT, at this ordering's positions with shared sites taken as one
substrate  face        film plane  cells, film:substrate  area (Å²)  film's strains (%)
GaP        (1 1 0)     (0 0 1)                       1:2       41.8  +0.06 -0.71
Si         (1 1 0)     (0 0 1)                       1:2       41.8  -0.03 -0.79
SrTiO3     (1 1 0)     (1 0 0)                       1:2       43.0  +0.61 -0.95
CaF2       (1 1 0)     (0 0 1)                       1:2       41.4  -0.43 -1.19
KTaO3      (1 1 0)     (1 0 0)                       1:2       44.8  +2.80 +1.21
LaAlO3     (0 1 -1 2)  (1 0 0)                       2:3       85.8  +1.93 -2.39
substrates that match: 8 of 29, the first 6 shown
```

```
S94: P1, a b c 7.173 9.470 19.355, angles 91.5 90.1 90.3, from the potential
substrates that match: 0 of 29
```

Those substrates' conventional cells, in Å, as relaxed in r²SCAN+rVV10:
```
SrTiO3   Pm-3m     3.897 3.897 3.897
NaCl     Fm-3m     5.551 5.551 5.551
CaF2     Fm-3m     5.413 5.413 5.413
Si       Fd-3m     5.434 5.434 5.434
GaP      F-43m     5.439 5.439 5.439
LiF      Fm-3m     3.977 3.977 3.977
CdTe     F-43m     6.523 6.523 6.523
TiO2     P4_2/mnm  4.583 4.583 2.951
MgF2     P4_2/mnm  4.595 4.595 3.030
InP      F-43m     5.887 5.887 5.887
MgO      Fm-3m     4.187 4.187 4.187
Pt       Fm-3m     3.929 3.929 3.929
KTaO3    Pm-3m     3.982 3.982 3.982
LaAlO3   R-3c      5.351 5.351 13.075
```
